# Surface energies, cleavage and equilibrium shape: MgGa2Ge20, polymorph F2

MgGa2Ge20 is treated as an alloy, with no charges.

## Set-up

The slabs are cut from F2-1, the ordering of polymorph F2 that stands for the most weight at 300 K, 69%. Miller indices refer to the conventional Cm cell with a = 6.985, b = 4.034 and c = 72.856 Å, α = 90.0°, β = 91.8° and γ = 90.0°.

A face's energy γ is what it costs to make a unit of its area, found from a slab with two faces: γ = (E_slab − N e_crystal)/2A, where the slab has N atoms and A is the area of one side. It sets which faces a crystal shows, where it cleaves, and how much small particles or thin films pay for their surface.

The many faces and cuts are ranked first in PET-MAD, an open machine-learned potential trained on r²SCAN, with the D3 dispersion correction added. The faces tried are the lattice's densest planes and those whose planes of atoms lie furthest apart. Each is cut between every two planes of atoms, through a plane whose atoms can be shared between the two sides, and along the path that breaks the weakest bonds, which needn't be flat. Every slab has the crystal's own composition. The lowest cuts are relaxed with their middle held, first in their own symmetry and then after a random shake of 0.1 Å.

## The ranking in PET-MAD

| Face | Spacing of lattice planes (Å) | Widest empty space between planes of atoms (Å) | Faces of its kind, with their opposites |
| --- | --- | --- | --- |
| (001) | 72.82 | 2.47 | 2 |
| (110) | 3.49 | 0.17 | 4 |
| (2 0 −1) | 3.49 | 0.18 | 2 |
| (1 1 −1) | 3.49 | 0.17 | 4 |
| (100) | 3.49 | 0.17 | 2 |
| (111) | 3.49 | 0.18 | 4 |
| (1 0 −1) | 3.48 | 0.18 | 2 |
| (1 1 −2) | 3.48 | 0.24 | 4 |
| (201) | 3.48 | 0.26 | 2 |
| (112) | 3.47 | 0.22 | 4 |
| (010) | 2.02 | 2.02 | 2 |
| (3 1 −1) | 2.02 | 2.00 | 4 |
| (1 0 −4) | 3.29 | 0.68 | 2 |
| (117) | 3.29 | 0.68 | 4 |

(010) and (3 1 −1) gave no usable slab, being too large or rejected as below.

For the cuts that were relaxed the program returned the following, with energies in J/m². Each relaxation has at most 90 steps, and a shake is kept only if it gains over 0.02 J/m² and 4%. A result is rejected if an atom moves over 3 Å, atoms come too close, the slab swells by 2.4 Å or its surface energy falls below −0.03 J/m², which may also drop a real reconstruction. Broken bonds are counted for one surface cell, whose area is given. A bond's cutoff is put in the widest gap among that pair's distances in the crystal, between 1.15 and 1.4 times the shortest, which gives 3.21 Å for Ga–Ge, 3.10 Å for Ge–Ge, 3.29 Å for Ge–Mg and 3.74 Å for Ga–Mg.

| Face | Atoms | Area (Å²) | Like sides | Broken bonds | Largest move (Å) | As cut | Relaxed | Shaken |
| --- | --- | --- | --- | --- | --- | --- | --- | --- |
| (001) | 46 | 14.1 | no | 1 Ge–Mg, 3 Ga–Mg, 1 Ga–Ge | 0.39 | 1.061 | 0.850 | 0.850 |
| (001) | 46 | 14.1 | no | 1 Ge–Ge | 0.28 | 1.178 | 1.104 | 1.104 |
| (001) | 46 | 14.1 | no | 1 Ga–Ge | 0.20 | 1.235 | 1.214 | 1.214 |
| (001) | 46 | 14.1 | no | 1 Ga–Ge | 0.19 | 1.294 | 1.257 | 1.258 |
| (1 0 −4) | 138 | 311.3 | no | 3 Ge–Mg, 7 Ga–Mg, 5 Ga–Ge, 23 Ge–Ge | 1.34 | 1.453 | 1.281 | 1.281 |
| (117) | 138 | 311.3 | no | 7 Ga–Mg, 3 Ge–Mg, 23 Ge–Ge, 5 Ga–Ge | 1.30 | 1.454 | 1.285 | 1.285 |
| (111) | 138 | 294.3 | no | 7 Ga–Mg, 3 Ge–Mg, 4 Ga–Ge, 18 Ge–Ge | 0.76 | 1.362 | 1.303 | 1.303 |
| (1 0 −1) | 138 | 294.3 | no | 18 Ge–Ge, 3 Ge–Mg, 7 Ga–Mg, 4 Ga–Ge | 0.55 | 1.362 | 1.304 | 1.304 |
| (112) | 138 | 295.5 | no | 5 Ga–Ge, 6 Ga–Mg, 18 Ge–Ge, 3 Ge–Mg | 0.83 | 1.388 | 1.310 | 1.310 |
| (110) | 138 | 293.7 | no | 22 Ge–Ge, 6 Ge–Mg, 5 Ga–Ge, 5 Ga–Mg | 2.18 | 1.548 | 1.321 | 1.321 |
| (001) | 46 | 14.1 | no | 1 Ge–Ge | 0.02 | 1.328 | 1.324 | 1.325 |
| (112) | 138 | 295.5 | no | 4 Ga–Ge, 19 Ge–Ge, 4 Ge–Mg, 6 Ga–Mg | 0.75 | 1.399 | 1.327 | 1.327 |
| (111) | 138 | 294.3 | no | 5 Ge–Mg, 4 Ga–Ge, 22 Ge–Ge, 5 Ga–Mg | 0.71 | 1.504 | 1.329 | 1.329 |
| (1 0 −1) | 138 | 294.3 | no | 22 Ge–Ge, 5 Ge–Mg, 5 Ga–Mg, 4 Ga–Ge | 0.72 | 1.505 | 1.330 | 1.330 |
| (117) | 138 | 311.3 | no | 23 Ge–Ge, 5 Ga–Ge, 6 Ga–Mg, 3 Ge–Mg | 1.24 | 1.456 | 1.331 | 1.331 |
| (1 0 −4) | 138 | 311.3 | no | 5 Ga–Ge, 23 Ge–Ge, 3 Ge–Mg, 6 Ga–Mg | 1.24 | 1.455 | 1.333 | 1.332 |
| (110) | 138 | 293.7 | no | 6 Ga–Mg, 3 Ge–Mg, 5 Ga–Ge, 18 Ge–Ge | 0.76 | 1.405 | 1.338 | 1.338 |
| (2 0 −1) | 138 | 293.8 | no | 18 Ge–Ge, 5 Ga–Ge, 6 Ga–Mg, 3 Ge–Mg | 0.53 | 1.406 | 1.339 | 1.339 |
| (2 0 −1) | 138 | 293.8 | no | 22 Ge–Ge, 5 Ga–Ge, 6 Ge–Mg, 5 Ga–Mg | 1.24 | 1.551 | 1.345 | 1.324 |
| (117) | 138 | 311.3 | no | 23 Ge–Ge, 5 Ga–Ge, 6 Ga–Mg, 3 Ge–Mg | 1.06 | 1.460 | 1.349 | 1.349 |
| (1 1 −1) | 138 | 293.8 | no | 7 Ga–Mg, 4 Ge–Mg, 5 Ga–Ge, 23 Ge–Ge | 0.81 | 1.531 | 1.354 | 1.354 |
| (100) | 138 | 293.9 | no | 24 Ge–Ge, 4 Ga–Ge, 3 Ge–Mg, 7 Ga–Mg | 0.79 | 1.529 | 1.354 | 1.352 |
| (201) | 138 | 294.7 | no | 24 Ge–Ge, 6 Ga–Mg, 5 Ga–Ge, 3 Ge–Mg | 1.15 | 1.560 | 1.356 | 1.356 |
| (1 1 −1) | 138 | 293.8 | no | 6 Ga–Ge, 3 Ge–Mg, 5 Ga–Mg, 18 Ge–Ge | 0.76 | 1.434 | 1.358 | 1.358 |
| (1 0 −4) | 138 | 311.3 | no | 23 Ge–Ge, 5 Ga–Ge, 3 Ge–Mg, 6 Ga–Mg | 0.71 | 1.459 | 1.359 | 1.349 |
| (100) | 138 | 293.9 | no | 18 Ge–Ge, 6 Ga–Ge, 5 Ga–Mg, 3 Ge–Mg | 0.77 | 1.437 | 1.359 | 1.359 |
| (1 1 −2) | 138 | 294.6 | no | 5 Ga–Ge, 6 Ga–Mg, 24 Ge–Ge, 3 Ge–Mg | 1.52 | 1.558 | 1.364 | 1.364 |
| (1 1 −2) | 138 | 294.6 | no | 6 Ga–Ge, 5 Ga–Mg, 19 Ge–Ge, 3 Ge–Mg | 0.87 | 1.458 | 1.364 | 1.364 |
| (201) | 138 | 294.7 | no | 24 Ge–Ge, 5 Ga–Ge, 6 Ga–Mg, 3 Ge–Mg | 0.86 | 1.559 | 1.382 | 1.363 |

A face's best cut is its lowest, though a tie within 5% goes to one with like sides, and then to the one with fewest atoms. The whole ranking took 13 minutes on a machine with 16 CPU cores.

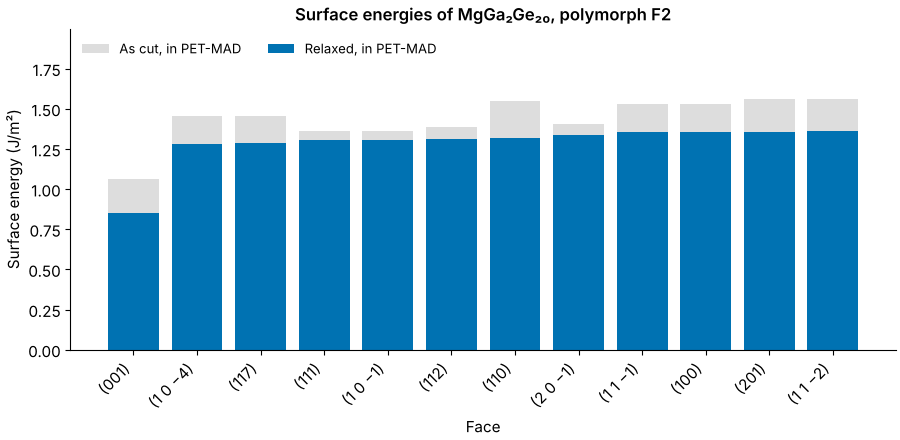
The energy of each face's best cut, before and after relaxing in PET-MAD.

## The equilibrium shape

By Wulff's construction, the shape of least surface energy for its volume has each face at a distance from the centre in proportion to its γ. A face whose plane lies outside the others' doesn't appear. Where a slab's sides differ, both get their mean energy.

| Face | γ (J/m²) | Share of the area |
| --- | --- | --- |
| (001) | 0.850 | 38% |
| (1 0 −4) | 1.281 | 10% |
| (117) | 1.285 | 19% |
| (111) | 1.303 | 12% |
| (1 0 −1) | 1.304 | 7% |
| (112) | 1.310 | none |
| (110) | 1.321 | 4% |
| (2 0 −1) | 1.339 | none |
| (1 1 −1) | 1.354 | none |
| (100) | 1.354 | none |
| (201) | 1.356 | 4% |
| (1 1 −2) | 1.364 | 6% |

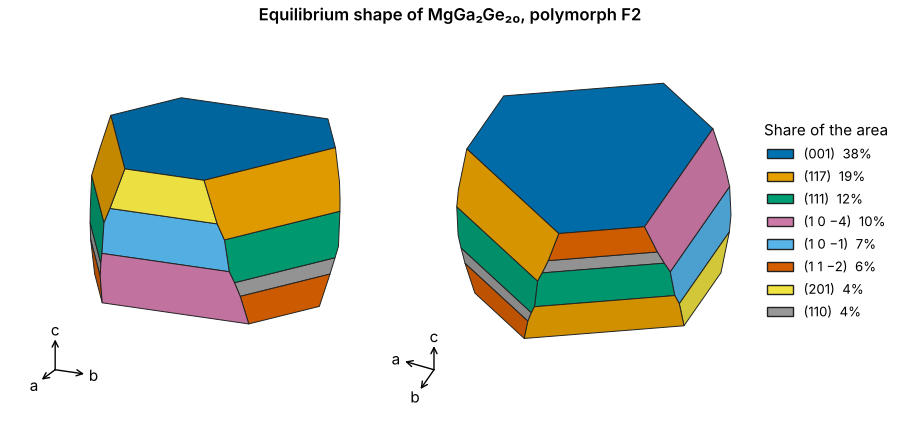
The equilibrium shape by Wulff's construction from PET-MAD's surface energies, seen from two directions. Faces that symmetry makes equal share a colour with their opposites, and the arrows are the cell's edges. It lacks (010), (3 1 −1), which gave no usable slab.

The mean over the area is Σ share × γ = 1.132 J/m², and the faces' spread about it is 20% of that. With the distances in units of γ, the shape has an area of 24.62 and a volume of 9.288, so its shape factor A/V^(2/3) is 5.57, against (36π)^(1/3) = 4.84 for a sphere. The crystal has 22.30 Å³ an atom, so a particle whose volume is that of a cube of side L has a surface energy per atom of 70.65 meV/Å² × 5.57 × 22.30 Å³/L, which is 176 meV for 5 nm, 44 meV for 20 nm and 9 meV for 100 nm.

## The slabs' thickness

Low cuts are relaxed again in PET-MAD, and then with more repeats and a deeper skin of free atoms. They aren't shaken, so they can lie above the ranking's values. It returned:

| Face | Atoms | Thickness (Å) | Energy (eV) | Crystal's energy per atom (eV) | γ (J/m²) |
| --- | --- | --- | --- | --- | --- |
| (001) | 46 | 71.03 | −224.2047 | −4.906497 | 0.8497 |
| (001) | 92 | 143.85 | −449.9082 | −4.906497 | 0.8471 |
| (001) | 138 | 216.67 | −675.6095 | −4.906497 | 0.8457 |

## Result

No slab of F2-1 was finished in DFT. In PET-MAD the lowest face is (001) at 0.85 J/m². Its cut breaks 1 Ge–Mg bond, 3 Ga–Mg bonds and 1 Ga–Ge bond in each surface cell. Making two such faces takes 2γ = 1.70 J/m², or 106 meV/Å². In PET-MAD the 12 faces run from 0.85 to 1.36 J/m².

By PET-MAD's energies the equilibrium crystal has the most area on (001) (38% of its area), (117) (19%) and (111) (12%), with a mean of 1.13 J/m².

## Limits

The faces are clean, in vacuum and at 0 K, and have the crystal's own composition. A rearrangement that one shake missed, a reconstruction in a larger cell, another termination or adsorbed molecules could lower them. F2-3, which stands for 31% of the weight at 300 K, has no slab in DFT. The shape lacks (010) and (3 1 −1), which gave no usable slab and might take a share of it. In PET-MAD an atom moves over 2 Å on (110), which may be a reaction. DFT didn't check that, and the ranking depends on it. (001) has no DFT value, since its run didn't finish. PET-MAD's values have no error bar.
